# Valence photoemission: Fr5Hg, polymorph S147

Fr5Hg is treated as an alloy, with no charges.

An X-ray ejects a valence electron from close to a nucleus, where its orbital is much as in the free atom. So the spectrum is the density of filled states, with each element's s, p, d and f parts weighted by that atomic shell's cross-section: I(E) = Σ (σ/s) × D(E), with s the share that is explained below. The weights fall at different rates as the photons harden, so two photon energies tell the orbitals apart.

The states are from r²SCAN, at a cutoff of 500 eV, on the structure that r²SCAN+rVV10 relaxed, and are repeated in LAK, a meta-GGA of another design, for an error bar. Their energies are Kohn–Sham levels, which put localised bands at too small a binding energy. Spin–orbit splitting, satellites, lifetimes and the angle of emission are left out. Spectra are broadened to 0.6 eV at half height.

A cross-section is for a whole electron, while D(E) counts only the part of each state that lies inside the atoms' spheres. So each cross-section is divided by the share of the free atom's orbital that lies inside the same sphere. That is rough where the share is small, as for a cation's empty outer shells.

Nothing bound by more than 34 eV is shown.

Polymorph S147 has the space group P1 and 24 atoms in its cell. Taken as metals: Fr5Hg, Fr, FrHg2.

For reference, Fr and FrHg2 are relaxed in the same way and put through the same calculation. They made up the lowest mixture of competing phases at 0 K in the learned potential of the structure search. DFT may favour another mixture, so a sample that split could hold other phases, with other spectra.

The cross-sections are calculated for free atoms in their ground configurations, in the Hartree–Fock–Slater model, without relativity. For each electron of a shell l they are σ = (4π²αω/3)[l R(l − 1)² + (l + 1) R(l + 1)²]/(2l + 1), with R the radial dipole integral to the continuum. Each orbital is given the cross-section of the element's outermost shell of that kind. Where the filled s or p shell beneath is in the valence too, states within 6 eV of that deep band's peak are given the deep shell's cross-section instead. A d or f part with no such shell in the valence is mostly the neighbours' tails, and gets no weight.

| Shell | Level in the free atom (eV) | Barns per electron at 1.5 keV | Barns per electron at 6 keV | Radius set for the sphere (Å) | Share inside it |
| --- | --- | --- | --- | --- | --- |
| Hg 6s | -7.7 | 355 | 27.6 | 1.32 | 0.361 |
| Hg 6p | -3.6 | 130 | 9.32 | 1.32 | 0.107 |
| Hg 5d | -17.3 | 2990 | 113 | 1.32 | 0.955 |
| Fr 7s | -3.4 | 74.7 | 5.8 | 1.45 | 0.0334 |
| Fr 6s | -26.6 | 1090 | 85.3 | 1.45 | 0.9 |
| Fr 7p | -2.3 | 33.4 | 2.51 | 1.45 | 0.0176 |
| Fr 6p | -15.8 | 890 | 66.8 | 1.45 | 0.789 |
| Fr 6d | -2.4 | 253 | 11.3 | 1.45 | 0.214 |

## Fr5Hg, polymorph S147

In r²SCAN, on a 7×4×1 mesh, the Fermi level is at 1.2832 eV. The settings and the last cycles are below, and then, as a sample of VASP's projections, those of the highest filled band at the first k-point. The atoms are 4 Hg, 20 Fr, in that order.

```
ENCUT = 500
ISMEAR = 0
SIGMA = 0.1
METAGGA = R2SCAN
LORBIT = 1
RWIGS = 1.32 1.45

       N       E                     dE             d eps       ncg     rms          rms(c)
DAV:  10    -0.144715393357E+04   -0.57614E-04   -0.81772E-05  3320   0.305E-02    0.194E-02
DAV:  11    -0.144715395630E+04   -0.22724E-04   -0.57303E-05  3312   0.282E-02
   1 F= -.14471540E+04 E0= -.14470958E+04  d E =-.116345E+00

band   131 # energy    1.26448320 # occ.  1.20861286
ion      s     py     pz     px    dxy    dyz    dz2    dxz  x2-y2  fy3x2   fxyz   fyz2    fz3   fxz2   fzx2    fx3    tot
    1  0.000  0.000  0.000  0.000  0.000  0.000  0.000  0.000  0.000  0.000  0.000  0.000  0.000  0.000  0.000  0.000  0.000
    2  0.000  0.000  0.000  0.000  0.000  0.000  0.000  0.000  0.000  0.000  0.000  0.000  0.000  0.000  0.000  0.000  0.000
    3  0.000  0.000  0.000  0.000  0.000  0.000  0.000  0.000  0.000  0.000  0.000  0.000  0.000  0.000  0.000  0.000  0.000
    4  0.000  0.000  0.000  0.000  0.000  0.000  0.000  0.000  0.000  0.000  0.000  0.000  0.000  0.000  0.000  0.000  0.000
    5  0.001  0.001  0.000  0.000  0.000  0.000  0.000  0.000  0.000  0.000  0.000  0.000  0.000  0.000  0.000  0.000  0.002
    6  0.002  0.000  0.000  0.000  0.000  0.001  0.000  0.000  0.001  0.000  0.000  0.000  0.000  0.000  0.000  0.000  0.004
    7  0.001  0.000  0.000  0.000  0.000  0.001  0.000  0.000  0.001  0.000  0.000  0.000  0.000  0.000  0.000  0.000  0.003
    8  0.000  0.001  0.000  0.000  0.000  0.000  0.000  0.000  0.000  0.000  0.000  0.000  0.000  0.000  0.000  0.000  0.001
    9  0.002  0.000  0.000  0.000  0.000  0.000  0.000  0.000  0.001  0.000  0.000  0.000  0.000  0.000  0.000  0.000  0.005
   10  0.003  0.000  0.000  0.000  0.000  0.001  0.000  0.000  0.002  0.000  0.000  0.000  0.000  0.000  0.000  0.000  0.005
   11  0.000  0.001  0.000  0.000  0.000  0.000  0.000  0.000  0.000  0.000  0.000  0.000  0.000  0.000  0.000  0.000  0.001
   12  0.000  0.000  0.000  0.000  0.000  0.000  0.000  0.000  0.000  0.000  0.000  0.000  0.000  0.000  0.000  0.000  0.001
   13  0.003  0.000  0.000  0.000  0.000  0.001  0.000  0.000  0.002  0.000  0.000  0.000  0.000  0.000  0.000  0.000  0.006
   14  0.002  0.000  0.000  0.000  0.000  0.000  0.000  0.000  0.001  0.000  0.000  0.000  0.000  0.000  0.000  0.000  0.004
   15  0.001  0.001  0.000  0.000  0.000  0.000  0.000  0.000  0.000  0.000  0.000  0.000  0.000  0.000  0.000  0.000  0.002
   16  0.002  0.000  0.000  0.000  0.000  0.001  0.000  0.000  0.001  0.000  0.000  0.000  0.000  0.000  0.000  0.000  0.004
   17  0.001  0.000  0.000  0.000  0.000  0.001  0.000  0.000  0.001  0.000  0.000  0.000  0.000  0.000  0.000  0.000  0.003
   18  0.000  0.001  0.000  0.000  0.000  0.000  0.000  0.000  0.000  0.000  0.000  0.000  0.000  0.000  0.000  0.000  0.001
   19  0.002  0.000  0.000  0.000  0.000  0.000  0.000  0.000  0.002  0.000  0.000  0.000  0.000  0.000  0.000  0.000  0.005
   20  0.003  0.000  0.000  0.000  0.000  0.001  0.000  0.000  0.002  0.000  0.000  0.000  0.000  0.000  0.000  0.000  0.005
   21  0.000  0.001  0.000  0.000  0.000  0.000  0.000  0.000  0.000  0.000  0.000  0.000  0.000  0.000  0.000  0.000  0.001
   22  0.000  0.000  0.000  0.000  0.000  0.000  0.000  0.000  0.000  0.000  0.000  0.000  0.000  0.000  0.000  0.000  0.001
   23  0.003  0.000  0.000  0.000  0.000  0.001  0.000  0.000  0.002  0.000  0.000  0.000  0.000  0.000  0.000  0.000  0.006
   24  0.002  0.000  0.000  0.000  0.000  0.000  0.000  0.000  0.001  0.000  0.000  0.000  0.000  0.000  0.000  0.000  0.004
tot    0.028  0.008  0.001  0.000  0.000  0.009  0.002  0.000  0.017  0.000  0.000  0.000  0.000  0.000  0.000  0.000  0.064
```

In LAK, on a 7×4×1 mesh, the Fermi level is at 1.3339 eV. The settings and the last cycles are below, and then, as a sample of VASP's projections, those of the highest filled band at the first k-point. The atoms are 4 Hg, 20 Fr, in that order.

```
ENCUT = 500
ISMEAR = 0
SIGMA = 0.1
METAGGA = LAK
LORBIT = 1
RWIGS = 1.32 1.45

       N       E                     dE             d eps       ncg     rms          rms(c)
DAV:  12     0.136393598124E+04   -0.47384E-04   -0.17021E-04  4200   0.317E-02    0.391E-03
DAV:  13     0.136393596288E+04   -0.18356E-04   -0.63292E-05  3696   0.215E-02
   1 F= 0.13639360E+04 E0= 0.13639909E+04  d E =-.109942E+00

band   131 # energy    1.26678284 # occ.  1.65711975
ion      s     py     pz     px    dxy    dyz    dz2    dxz  x2-y2  fy3x2   fxyz   fyz2    fz3   fxz2   fzx2    fx3    tot
    1  0.000  0.000  0.000  0.000  0.000  0.000  0.000  0.000  0.000  0.000  0.000  0.000  0.000  0.000  0.000  0.000  0.000
    2  0.000  0.000  0.000  0.000  0.000  0.000  0.000  0.000  0.000  0.000  0.000  0.000  0.000  0.000  0.000  0.000  0.000
    3  0.000  0.000  0.000  0.000  0.000  0.000  0.000  0.000  0.000  0.000  0.000  0.000  0.000  0.000  0.000  0.000  0.000
    4  0.000  0.000  0.000  0.000  0.000  0.000  0.000  0.000  0.000  0.000  0.000  0.000  0.000  0.000  0.000  0.000  0.000
    5  0.001  0.001  0.000  0.000  0.000  0.000  0.000  0.000  0.000  0.000  0.000  0.000  0.000  0.000  0.000  0.000  0.002
    6  0.002  0.000  0.000  0.000  0.000  0.001  0.000  0.000  0.001  0.000  0.000  0.000  0.000  0.000  0.000  0.000  0.004
    7  0.001  0.000  0.000  0.000  0.000  0.000  0.000  0.000  0.001  0.000  0.000  0.000  0.000  0.000  0.000  0.000  0.003
    8  0.000  0.001  0.000  0.000  0.000  0.000  0.000  0.000  0.000  0.000  0.000  0.000  0.000  0.000  0.000  0.000  0.001
    9  0.002  0.000  0.000  0.000  0.000  0.000  0.000  0.000  0.001  0.000  0.000  0.000  0.000  0.000  0.000  0.000  0.005
   10  0.003  0.000  0.000  0.000  0.000  0.001  0.000  0.000  0.001  0.000  0.000  0.000  0.000  0.000  0.000  0.000  0.005
   11  0.000  0.001  0.000  0.000  0.000  0.000  0.000  0.000  0.000  0.000  0.000  0.000  0.000  0.000  0.000  0.000  0.001
   12  0.000  0.001  0.000  0.000  0.000  0.000  0.000  0.000  0.000  0.000  0.000  0.000  0.000  0.000  0.000  0.000  0.001
   13  0.003  0.000  0.000  0.000  0.000  0.001  0.000  0.000  0.002  0.000  0.000  0.000  0.000  0.000  0.000  0.000  0.006
   14  0.003  0.000  0.000  0.000  0.000  0.000  0.000  0.000  0.001  0.000  0.000  0.000  0.000  0.000  0.000  0.000  0.005
   15  0.001  0.001  0.000  0.000  0.000  0.000  0.000  0.000  0.000  0.000  0.000  0.000  0.000  0.000  0.000  0.000  0.002
   16  0.002  0.000  0.000  0.000  0.000  0.001  0.000  0.000  0.001  0.000  0.000  0.000  0.000  0.000  0.000  0.000  0.004
   17  0.001  0.000  0.000  0.000  0.000  0.000  0.000  0.000  0.001  0.000  0.000  0.000  0.000  0.000  0.000  0.000  0.003
   18  0.000  0.001  0.000  0.000  0.000  0.000  0.000  0.000  0.000  0.000  0.000  0.000  0.000  0.000  0.000  0.000  0.001
   19  0.002  0.000  0.000  0.000  0.000  0.000  0.000  0.000  0.001  0.000  0.000  0.000  0.000  0.000  0.000  0.000  0.005
   20  0.003  0.000  0.000  0.000  0.000  0.001  0.000  0.000  0.001  0.000  0.000  0.000  0.000  0.000  0.000  0.000  0.005
   21  0.000  0.001  0.000  0.000  0.000  0.000  0.000  0.000  0.000  0.000  0.000  0.000  0.000  0.000  0.000  0.000  0.001
   22  0.000  0.001  0.000  0.000  0.000  0.000  0.000  0.000  0.000  0.000  0.000  0.000  0.000  0.000  0.000  0.000  0.001
   23  0.003  0.000  0.000  0.000  0.000  0.001  0.000  0.000  0.002  0.000  0.000  0.000  0.000  0.000  0.000  0.000  0.006
   24  0.003  0.000  0.000  0.000  0.000  0.000  0.000  0.000  0.001  0.000  0.000  0.000  0.000  0.000  0.000  0.000  0.005
tot    0.029  0.007  0.001  0.000  0.000  0.008  0.002  0.000  0.016  0.000  0.000  0.000  0.000  0.000  0.000  0.000  0.063
```

The filled states of r²SCAN, per eV and atom, summed from VASP's projections with a Gaussian of standard deviation 0.15 eV, and the two spectra in barns per eV and atom, are below. Rows with next to no filled states are left out.

| Binding energy (eV) | Hg s | Hg p | Hg d | Fr s | Fr p | Fr d | At 1.5 keV | At 6 keV |
| --- | --- | --- | --- | --- | --- | --- | --- | --- |
| -0.4 | 0.000 | 0.000 | 0.000 | 0.000 | 0.000 | 0.000 | 8.86 | 0.621 |
| -0.2 | 0.000 | 0.002 | 0.000 | 0.002 | 0.003 | 0.002 | 29 | 2.04 |
| 0.0 | 0.001 | 0.008 | 0.001 | 0.010 | 0.011 | 0.007 | 61.8 | 4.37 |
| 0.2 | 0.001 | 0.014 | 0.001 | 0.016 | 0.018 | 0.009 | 92.6 | 6.6 |
| 0.4 | 0.002 | 0.018 | 0.001 | 0.020 | 0.022 | 0.007 | 105 | 7.54 |
| 0.6 | 0.002 | 0.016 | 0.001 | 0.017 | 0.017 | 0.005 | 94.6 | 6.86 |
| 0.8 | 0.005 | 0.007 | 0.001 | 0.012 | 0.011 | 0.002 | 74 | 5.43 |
| 1.0 | 0.002 | 0.003 | 0.000 | 0.013 | 0.010 | 0.001 | 57.1 | 4.23 |
| 1.2 | 0.002 | 0.002 | 0.000 | 0.010 | 0.007 | 0.000 | 46.4 | 3.45 |
| 1.4 | 0.011 | 0.002 | 0.001 | 0.007 | 0.004 | 0.000 | 39.8 | 2.92 |
| 1.6 | 0.011 | 0.001 | 0.001 | 0.006 | 0.002 | 0.000 | 33.7 | 2.44 |
| 1.8 | 0.010 | 0.001 | 0.001 | 0.004 | 0.001 | 0.000 | 26.2 | 1.87 |
| 2.0 | 0.011 | 0.001 | 0.001 | 0.001 | 0.000 | 0.000 | 18.1 | 1.26 |
| 2.2 | 0.003 | 0.000 | 0.000 | 0.000 | 0.000 | 0.000 | 12.9 | 0.875 |
| 2.4 | 0.006 | 0.001 | 0.001 | 0.000 | 0.000 | 0.000 | 16.6 | 1.1 |
| 2.6 | 0.019 | 0.002 | 0.003 | 0.000 | 0.000 | 0.000 | 26.4 | 1.74 |
| 2.8 | 0.026 | 0.003 | 0.004 | 0.000 | 0.001 | 0.000 | 30.1 | 1.98 |
| 3.0 | 0.011 | 0.001 | 0.002 | 0.000 | 0.000 | 0.000 | 24.9 | 1.63 |
| 3.2 | 0.008 | 0.001 | 0.001 | 0.000 | 0.000 | 0.000 | 24.8 | 1.62 |
| 3.4 | 0.022 | 0.002 | 0.003 | 0.000 | 0.001 | 0.000 | 35.9 | 2.35 |
| 3.6 | 0.033 | 0.003 | 0.005 | 0.000 | 0.002 | 0.001 | 47.8 | 3.13 |
| 3.8 | 0.029 | 0.003 | 0.004 | 0.000 | 0.002 | 0.000 | 52.8 | 3.47 |
| 4.0 | 0.034 | 0.003 | 0.005 | 0.000 | 0.003 | 0.000 | 52.9 | 3.48 |
| 4.2 | 0.032 | 0.003 | 0.005 | 0.000 | 0.003 | 0.000 | 46.3 | 3.04 |
| 4.4 | 0.016 | 0.001 | 0.003 | 0.000 | 0.002 | 0.000 | 35.1 | 2.27 |
| 4.6 | 0.009 | 0.000 | 0.002 | 0.000 | 0.001 | 0.000 | 33.9 | 2.11 |
| 4.8 | 0.023 | 0.001 | 0.006 | 0.000 | 0.004 | 0.000 | 50.9 | 3.08 |
| 5.0 | 0.038 | 0.002 | 0.011 | 0.000 | 0.006 | 0.000 | 73 | 4.39 |
| 5.2 | 0.042 | 0.002 | 0.013 | 0.000 | 0.008 | 0.000 | 84.3 | 5.07 |
| 5.4 | 0.040 | 0.001 | 0.012 | 0.000 | 0.008 | 0.000 | 81 | 4.89 |
| 5.6 | 0.028 | 0.001 | 0.008 | 0.000 | 0.006 | 0.000 | 71.1 | 4.32 |
| 5.8 | 0.031 | 0.001 | 0.009 | 0.001 | 0.007 | 0.000 | 63.2 | 3.87 |
| 6.0 | 0.026 | 0.000 | 0.007 | 0.000 | 0.006 | 0.000 | 55.1 | 3.38 |
| 6.2 | 0.022 | 0.000 | 0.006 | 0.000 | 0.005 | 0.000 | 46.6 | 2.75 |
| 6.4 | 0.010 | 0.000 | 0.003 | 0.000 | 0.002 | 0.000 | 68.4 | 3.16 |
| 6.6 | 0.001 | 0.000 | 0.015 | 0.000 | 0.000 | 0.000 | 232 | 8.99 |
| 6.8 | 0.000 | 0.000 | 0.132 | 0.000 | 0.000 | 0.000 | 756 | 28.7 |
| 7.0 | 0.002 | 0.001 | 0.447 | 0.000 | 0.003 | 0.000 | 1830 | 69.2 |
| 7.2 | 0.007 | 0.001 | 1.166 | 0.000 | 0.010 | 0.000 | 3120 | 118 |
| 7.4 | 0.007 | 0.001 | 1.486 | 0.000 | 0.015 | 0.000 | 3770 | 143 |
| 7.6 | 0.002 | 0.001 | 0.988 | 0.000 | 0.019 | 0.000 | 3680 | 140 |
| 7.8 | 0.005 | 0.001 | 1.176 | 0.000 | 0.025 | 0.000 | 3470 | 132 |
| 8.0 | 0.011 | 0.002 | 1.148 | 0.000 | 0.017 | 0.000 | 2950 | 112 |
| 8.2 | 0.007 | 0.001 | 0.547 | 0.000 | 0.009 | 0.000 | 1850 | 70.4 |
| 8.4 | 0.001 | 0.000 | 0.089 | 0.000 | 0.002 | 0.000 | 764 | 29.1 |
| 8.6 | 0.000 | 0.000 | 0.003 | 0.000 | 0.000 | 0.000 | 196 | 7.5 |
| 9.0 | 0.000 | 0.000 | 0.000 | 0.000 | 0.003 | 0.000 | 98 | 7.03 |
| 9.2 | 0.000 | 0.000 | 0.003 | 0.000 | 0.099 | 0.000 | 400 | 29.1 |
| 9.4 | 0.001 | 0.001 | 0.020 | 0.000 | 0.762 | 0.000 | 1080 | 78.7 |
| 9.6 | 0.004 | 0.001 | 0.035 | 0.000 | 1.550 | 0.000 | 2220 | 164 |
| 9.8 | 0.009 | 0.001 | 0.017 | 0.000 | 2.906 | 0.000 | 3890 | 290 |
| 10.0 | 0.004 | 0.000 | 0.003 | 0.000 | 6.530 | 0.000 | 5080 | 381 |
| 10.2 | 0.000 | 0.000 | 0.000 | 0.000 | 4.572 | 0.000 | 4210 | 316 |
| 10.4 | 0.000 | 0.000 | 0.000 | 0.000 | 0.788 | 0.000 | 2050 | 154 |
| 10.6 | 0.000 | 0.000 | 0.000 | 0.000 | 0.030 | 0.000 | 573 | 43.1 |
| 25.6 | 0.000 | 0.000 | 0.000 | 0.004 | 0.000 | 0.000 | 90.8 | 7.1 |
| 25.8 | 0.000 | 0.000 | 0.000 | 0.126 | 0.000 | 0.000 | 307 | 24 |
| 26.0 | 0.000 | 0.000 | 0.000 | 0.663 | 0.000 | 0.000 | 622 | 48.7 |
| 26.2 | 0.000 | 0.000 | 0.000 | 0.633 | 0.000 | 0.000 | 1000 | 78.6 |
| 26.4 | 0.000 | 0.000 | 0.000 | 0.949 | 0.000 | 0.000 | 1690 | 132 |
| 26.6 | 0.000 | 0.000 | 0.000 | 2.990 | 0.000 | 0.000 | 2280 | 178 |
| 26.8 | 0.000 | 0.000 | 0.000 | 1.816 | 0.000 | 0.000 | 1860 | 145 |
| 27.0 | 0.000 | 0.000 | 0.000 | 0.194 | 0.000 | 0.000 | 843 | 65.9 |
| 27.2 | 0.000 | 0.000 | 0.000 | 0.004 | 0.000 | 0.000 | 208 | 16.3 |

The peaks at 1.5 keV are below. A peak's place in LAK is the energy that has the same share of the electrons above it.

| Phase | Binding energy (eV) | In LAK (eV) | Height (b/eV per atom) | Made of |
| --- | --- | --- | --- | --- |
| S147 | 0.4 ± <0.1 | 0.4 | 105 | Fr s 37%, Fr p 33%, Hg p 17% |
| S147 | 2.8 ± 0.1 | 2.9 | 30.1 | Hg s 60%, Hg d 27% |
| S147 | 3.9 ± 0.1 | 4.0 | 53.4 | Hg s 57%, Hg d 27% |
| S147 | 5.2 ± 0.1 | 5.3 | 84.3 | Hg s 45%, Hg d 42% |
| S147 | 7.5 ± 0.2 | 7.7 | 3780 | Hg d 99% |
| S147 | 10.0 ± 0.2 | 9.8 | 5080 | Fr p 99% |
| S147 | 26.6 ± <0.1 | 26.6 | 2280 | Fr s 100% |

## Fr, a competing phase

In r²SCAN, on a 9×9×9 mesh, the Fermi level is at 0.9408 eV. The settings and the last cycles are below, and then, as a sample of VASP's projections, those of the highest filled band at the first k-point. The atoms are 1 Fr, in that order.

```
ENCUT = 500
ISMEAR = 0
SIGMA = 0.1
METAGGA = R2SCAN
LORBIT = 1
RWIGS = 1.45

       N       E                     dE             d eps       ncg     rms          rms(c)
DAV:   7    -0.624120737443E+02   -0.19380E-05   -0.61353E-06  2580   0.192E-02    0.464E-03
DAV:   8    -0.624120738701E+02   -0.12574E-06   -0.78235E-07  2372   0.447E-03
   1 F= -.62412074E+02 E0= -.62408910E+02  d E =-.632846E-02

band     5 # energy   -1.02944591 # occ.  2.00000000
ion      s     py     pz     px    dxy    dyz    dz2    dxz  x2-y2  fy3x2   fxyz   fyz2    fz3   fxz2   fzx2    fx3    tot
    1  0.038  0.000  0.000  0.000  0.000  0.000  0.000  0.000  0.000  0.000  0.000  0.000  0.000  0.000  0.000  0.000  0.038
```

In LAK, on a 9×9×9 mesh, the Fermi level is at 0.9375 eV. The settings and the last cycles are below, and then, as a sample of VASP's projections, those of the highest filled band at the first k-point. The atoms are 1 Fr, in that order.

```
ENCUT = 500
ISMEAR = 0
SIGMA = 0.1
METAGGA = LAK
LORBIT = 1
RWIGS = 1.45

       N       E                     dE             d eps       ncg     rms          rms(c)
DAV:   9     0.566610170379E+02   -0.12284E-05   -0.16714E-06  2548   0.966E-03    0.232E-03
DAV:  10     0.566610164327E+02   -0.60527E-06   -0.83156E-07  2280   0.575E-03
   1 F= 0.56661016E+02 E0= 0.56664373E+02  d E =-.671311E-02

band     5 # energy   -1.03646828 # occ.  2.00000000
ion      s     py     pz     px    dxy    dyz    dz2    dxz  x2-y2  fy3x2   fxyz   fyz2    fz3   fxz2   fzx2    fx3    tot
    1  0.039  0.000  0.000  0.000  0.000  0.000  0.000  0.000  0.000  0.000  0.000  0.000  0.000  0.000  0.000  0.000  0.039
```

The filled states of r²SCAN, per eV and atom, summed from VASP's projections with a Gaussian of standard deviation 0.15 eV, and the two spectra in barns per eV and atom, are below. Rows with next to no filled states are left out.

| Binding energy (eV) | Fr s | Fr p | Fr d | At 1.5 keV | At 6 keV |
| --- | --- | --- | --- | --- | --- |
| -0.4 | 0.000 | 0.000 | 0.000 | 8.84 | 0.629 |
| -0.2 | 0.003 | 0.003 | 0.002 | 29.3 | 2.1 |
| 0.0 | 0.012 | 0.014 | 0.008 | 62.7 | 4.53 |
| 0.2 | 0.023 | 0.026 | 0.011 | 90.3 | 6.58 |
| 0.4 | 0.021 | 0.024 | 0.007 | 94.4 | 6.95 |
| 0.6 | 0.017 | 0.018 | 0.003 | 82.5 | 6.14 |
| 0.8 | 0.017 | 0.016 | 0.002 | 69.6 | 5.23 |
| 1.0 | 0.015 | 0.013 | 0.001 | 57.5 | 4.35 |
| 1.2 | 0.012 | 0.008 | 0.000 | 45.2 | 3.44 |
| 1.4 | 0.011 | 0.005 | 0.000 | 34.3 | 2.62 |
| 1.6 | 0.008 | 0.003 | 0.000 | 24.1 | 1.85 |
| 1.8 | 0.005 | 0.001 | 0.000 | 14.3 | 1.1 |
| 2.0 | 0.002 | 0.000 | 0.000 | 6.61 | 0.51 |
| 9.4 | 0.000 | 0.005 | 0.000 | 395 | 29.7 |
| 9.6 | 0.000 | 0.300 | 0.000 | 1850 | 139 |
| 9.8 | 0.000 | 3.747 | 0.000 | 4820 | 362 |
| 10.0 | 0.000 | 9.867 | 0.000 | 7070 | 531 |
| 10.2 | 0.000 | 6.070 | 0.000 | 5840 | 439 |
| 10.4 | 0.000 | 0.885 | 0.000 | 2730 | 205 |
| 10.6 | 0.000 | 0.028 | 0.000 | 719 | 54 |
| 26.0 | 0.001 | 0.000 | 0.000 | 168 | 13.1 |
| 26.2 | 0.087 | 0.000 | 0.000 | 843 | 65.9 |
| 26.4 | 1.548 | 0.000 | 0.000 | 2290 | 179 |
| 26.6 | 4.652 | 0.000 | 0.000 | 3350 | 262 |
| 26.8 | 2.363 | 0.000 | 0.000 | 2650 | 207 |
| 27.0 | 0.203 | 0.000 | 0.000 | 1130 | 88.4 |
| 27.2 | 0.003 | 0.000 | 0.000 | 261 | 20.4 |

The peaks at 1.5 keV are below. A peak's place in LAK is the energy that has the same share of the electrons above it.

| Phase | Binding energy (eV) | In LAK (eV) | Height (b/eV per atom) | Made of |
| --- | --- | --- | --- | --- |
| Fr | 0.3 ± <0.1 | 0.3 | 95.4 | Fr s 46%, Fr p 44% |
| Fr | 10.0 ± 0.2 | 9.8 | 7070 | Fr p 100% |
| Fr | 26.6 ± <0.1 | 26.6 | 3350 | Fr s 100% |

## FrHg2, a competing phase

In r²SCAN, on a 8×6×6 mesh, the Fermi level is at 4.0501 eV. The settings and the last cycles are below, and then, as a sample of VASP's projections, those of the highest filled band at the first k-point. The atoms are 4 Hg, 2 Fr, in that order.

```
ENCUT = 500
ISMEAR = 0
SIGMA = 0.1
METAGGA = R2SCAN
LORBIT = 1
RWIGS = 1.32 1.45

       N       E                     dE             d eps       ncg     rms          rms(c)
DAV:   7    -0.323481979820E+03   -0.92656E-05   -0.89242E-06 13288   0.246E-02    0.112E-02
DAV:   8    -0.323481983882E+03   -0.40617E-05   -0.62732E-06 11912   0.169E-02
   1 F= -.32348198E+03 E0= -.32347360E+03  d E =-.167694E-01

band    49 # energy    3.89331470 # occ.  1.97334820
ion      s     py     pz     px    dxy    dyz    dz2    dxz  x2-y2  fy3x2   fxyz   fyz2    fz3   fxz2   fzx2    fx3    tot
    1  0.000  0.000  0.040  0.000  0.000  0.003  0.000  0.000  0.003  0.000  0.000  0.000  0.000  0.000  0.000  0.000  0.046
    2  0.000  0.000  0.040  0.000  0.000  0.003  0.000  0.000  0.003  0.000  0.000  0.000  0.000  0.000  0.000  0.000  0.046
    3  0.000  0.040  0.000  0.000  0.000  0.003  0.002  0.000  0.000  0.000  0.000  0.000  0.000  0.000  0.000  0.000  0.046
    4  0.000  0.040  0.000  0.000  0.000  0.003  0.002  0.000  0.000  0.000  0.000  0.000  0.000  0.000  0.000  0.000  0.046
    5  0.003  0.007  0.006  0.000  0.000  0.003  0.001  0.000  0.003  0.000  0.000  0.000  0.000  0.000  0.000  0.000  0.023
    6  0.003  0.007  0.006  0.000  0.000  0.003  0.001  0.000  0.003  0.000  0.000  0.000  0.000  0.000  0.000  0.000  0.023
tot    0.007  0.094  0.093  0.000  0.000  0.019  0.005  0.000  0.012  0.000  0.000  0.001  0.000  0.000  0.000  0.000  0.231
```

In LAK, on a 8×6×6 mesh, the Fermi level is at 4.5113 eV. The settings and the last cycles are below, and then, as a sample of VASP's projections, those of the highest filled band at the first k-point. The atoms are 4 Hg, 2 Fr, in that order.

```
ENCUT = 500
ISMEAR = 0
SIGMA = 0.1
METAGGA = LAK
LORBIT = 1
RWIGS = 1.32 1.45

       N       E                     dE             d eps       ncg     rms          rms(c)
DAV:   7     0.344396547795E+03   -0.12201E-04   -0.10797E-04 22008   0.905E-02    0.236E-02
DAV:   8     0.344396543795E+03   -0.40002E-05   -0.43726E-05 16448   0.438E-02
   1 F= 0.34439654E+03 E0= 0.34440511E+03  d E =-.171390E-01

band    49 # energy    4.37455086 # occ.  1.94680381
ion      s     py     pz     px    dxy    dyz    dz2    dxz  x2-y2  fy3x2   fxyz   fyz2    fz3   fxz2   fzx2    fx3    tot
    1  0.001  0.000  0.040  0.000  0.000  0.002  0.000  0.000  0.002  0.000  0.000  0.000  0.000  0.000  0.000  0.000  0.046
    2  0.001  0.000  0.040  0.000  0.000  0.002  0.000  0.000  0.002  0.000  0.000  0.000  0.000  0.000  0.000  0.000  0.046
    3  0.001  0.039  0.000  0.000  0.000  0.003  0.002  0.000  0.000  0.000  0.000  0.000  0.000  0.000  0.000  0.000  0.046
    4  0.000  0.039  0.000  0.000  0.000  0.003  0.002  0.000  0.000  0.000  0.000  0.000  0.000  0.000  0.000  0.000  0.045
    5  0.003  0.007  0.006  0.000  0.000  0.004  0.001  0.000  0.003  0.000  0.000  0.000  0.000  0.000  0.000  0.000  0.024
    6  0.003  0.008  0.006  0.000  0.000  0.004  0.001  0.000  0.003  0.000  0.000  0.000  0.000  0.000  0.000  0.000  0.024
tot    0.008  0.094  0.094  0.000  0.000  0.017  0.005  0.000  0.011  0.000  0.000  0.001  0.001  0.000  0.000  0.000  0.231
```

The filled states of r²SCAN, per eV and atom, summed from VASP's projections with a Gaussian of standard deviation 0.15 eV, and the two spectra in barns per eV and atom, are below. Rows with next to no filled states are left out.

| Binding energy (eV) | Hg s | Hg p | Hg d | Fr s | Fr p | Fr d | At 1.5 keV | At 6 keV |
| --- | --- | --- | --- | --- | --- | --- | --- | --- |
| -0.4 | 0.000 | 0.001 | 0.000 | 0.000 | 0.000 | 0.000 | 12 | 0.794 |
| -0.2 | 0.001 | 0.010 | 0.001 | 0.001 | 0.002 | 0.001 | 40 | 2.64 |
| 0.0 | 0.003 | 0.041 | 0.004 | 0.003 | 0.007 | 0.005 | 82.7 | 5.48 |
| 0.2 | 0.007 | 0.060 | 0.007 | 0.005 | 0.011 | 0.006 | 112 | 7.46 |
| 0.4 | 0.008 | 0.047 | 0.005 | 0.006 | 0.009 | 0.004 | 108 | 7.24 |
| 0.6 | 0.009 | 0.027 | 0.003 | 0.004 | 0.005 | 0.002 | 86.8 | 5.91 |
| 0.8 | 0.018 | 0.023 | 0.003 | 0.004 | 0.004 | 0.001 | 70.5 | 4.88 |
| 1.0 | 0.018 | 0.019 | 0.002 | 0.004 | 0.003 | 0.001 | 56.3 | 3.94 |
| 1.2 | 0.011 | 0.009 | 0.001 | 0.002 | 0.001 | 0.000 | 41.6 | 2.94 |
| 1.4 | 0.018 | 0.003 | 0.001 | 0.000 | 0.000 | 0.000 | 36.8 | 2.61 |
| 1.6 | 0.036 | 0.003 | 0.002 | 0.000 | 0.000 | 0.000 | 42 | 2.98 |
| 1.8 | 0.035 | 0.003 | 0.002 | 0.000 | 0.000 | 0.000 | 47.9 | 3.38 |
| 2.0 | 0.035 | 0.003 | 0.003 | 0.000 | 0.001 | 0.000 | 56.1 | 3.92 |
| 2.2 | 0.047 | 0.005 | 0.004 | 0.000 | 0.001 | 0.001 | 72.4 | 5.02 |
| 2.4 | 0.070 | 0.007 | 0.006 | 0.000 | 0.002 | 0.001 | 91.8 | 6.33 |
| 2.6 | 0.073 | 0.007 | 0.007 | 0.000 | 0.002 | 0.001 | 105 | 7.19 |
| 2.8 | 0.069 | 0.007 | 0.007 | 0.000 | 0.003 | 0.001 | 115 | 7.84 |
| 3.0 | 0.083 | 0.007 | 0.010 | 0.000 | 0.004 | 0.001 | 131 | 8.78 |
| 3.2 | 0.096 | 0.008 | 0.014 | 0.000 | 0.005 | 0.001 | 146 | 9.59 |
| 3.4 | 0.089 | 0.007 | 0.015 | 0.000 | 0.005 | 0.001 | 154 | 9.97 |
| 3.6 | 0.088 | 0.007 | 0.017 | 0.000 | 0.005 | 0.001 | 167 | 10.6 |
| 3.8 | 0.108 | 0.008 | 0.022 | 0.000 | 0.007 | 0.002 | 190 | 11.9 |
| 4.0 | 0.114 | 0.008 | 0.025 | 0.001 | 0.009 | 0.002 | 215 | 13.4 |
| 4.2 | 0.118 | 0.007 | 0.028 | 0.001 | 0.011 | 0.002 | 249 | 15.3 |
| 4.4 | 0.146 | 0.008 | 0.039 | 0.001 | 0.016 | 0.002 | 298 | 18.1 |
| 4.6 | 0.173 | 0.008 | 0.050 | 0.001 | 0.026 | 0.002 | 337 | 20.3 |
| 4.8 | 0.168 | 0.008 | 0.052 | 0.001 | 0.030 | 0.002 | 327 | 19.6 |
| 5.0 | 0.111 | 0.005 | 0.036 | 0.001 | 0.021 | 0.001 | 267 | 15.9 |
| 5.2 | 0.074 | 0.003 | 0.025 | 0.001 | 0.017 | 0.001 | 206 | 12.3 |
| 5.4 | 0.068 | 0.003 | 0.024 | 0.000 | 0.019 | 0.000 | 179 | 10.6 |
| 5.6 | 0.069 | 0.003 | 0.024 | 0.001 | 0.021 | 0.000 | 177 | 10.6 |
| 5.8 | 0.074 | 0.003 | 0.027 | 0.001 | 0.024 | 0.000 | 183 | 10.9 |
| 6.0 | 0.077 | 0.002 | 0.029 | 0.001 | 0.026 | 0.000 | 177 | 10.5 |
| 6.2 | 0.056 | 0.002 | 0.021 | 0.001 | 0.019 | 0.000 | 166 | 9.46 |
| 6.4 | 0.041 | 0.001 | 0.016 | 0.001 | 0.013 | 0.000 | 295 | 13.5 |
| 6.6 | 0.031 | 0.001 | 0.046 | 0.001 | 0.009 | 0.000 | 1130 | 44.5 |
| 6.8 | 0.019 | 0.001 | 0.597 | 0.001 | 0.007 | 0.000 | 3690 | 141 |
| 7.0 | 0.017 | 0.003 | 2.623 | 0.000 | 0.022 | 0.000 | 8000 | 304 |
| 7.2 | 0.019 | 0.004 | 4.431 | 0.000 | 0.062 | 0.000 | 12100 | 458 |
| 7.4 | 0.027 | 0.003 | 4.729 | 0.000 | 0.106 | 0.001 | 14100 | 538 |
| 7.6 | 0.038 | 0.003 | 4.499 | 0.001 | 0.105 | 0.001 | 14800 | 563 |
| 7.8 | 0.054 | 0.006 | 5.139 | 0.001 | 0.101 | 0.001 | 14500 | 552 |
| 8.0 | 0.037 | 0.006 | 4.519 | 0.001 | 0.073 | 0.000 | 11800 | 449 |
| 8.2 | 0.009 | 0.003 | 1.823 | 0.000 | 0.021 | 0.000 | 6910 | 263 |
| 8.4 | 0.001 | 0.000 | 0.258 | 0.000 | 0.002 | 0.000 | 2660 | 101 |
| 8.6 | 0.000 | 0.000 | 0.009 | 0.000 | 0.004 | 0.000 | 739 | 31.4 |
| 8.8 | 0.000 | 0.000 | 0.009 | 0.000 | 0.104 | 0.000 | 541 | 34.1 |
| 9.0 | 0.003 | 0.001 | 0.065 | 0.000 | 0.750 | 0.000 | 1100 | 75.1 |
| 9.2 | 0.010 | 0.003 | 0.131 | 0.000 | 1.560 | 0.000 | 1690 | 116 |
| 9.4 | 0.015 | 0.004 | 0.102 | 0.000 | 1.436 | 0.000 | 1840 | 127 |
| 9.6 | 0.025 | 0.004 | 0.074 | 0.000 | 1.357 | 0.000 | 1560 | 109 |
| 9.8 | 0.023 | 0.002 | 0.034 | 0.000 | 0.782 | 0.000 | 1000 | 70.9 |
| 10.0 | 0.006 | 0.000 | 0.006 | 0.000 | 0.159 | 0.000 | 444 | 31.5 |
| 10.2 | 0.000 | 0.000 | 0.000 | 0.000 | 0.010 | 0.000 | 124 | 8.87 |
| 25.2 | 0.000 | 0.000 | 0.000 | 0.004 | 0.000 | 0.000 | 144 | 11.3 |
| 25.4 | 0.000 | 0.000 | 0.000 | 0.172 | 0.000 | 0.000 | 517 | 40.5 |
| 25.6 | 0.000 | 0.000 | 0.000 | 1.157 | 0.000 | 0.000 | 1010 | 78.7 |
| 25.8 | 0.000 | 0.000 | 0.000 | 1.339 | 0.000 | 0.000 | 1060 | 82.8 |
| 26.0 | 0.000 | 0.000 | 0.000 | 0.266 | 0.000 | 0.000 | 603 | 47.1 |
| 26.2 | 0.000 | 0.000 | 0.000 | 0.009 | 0.000 | 0.000 | 186 | 14.5 |

The peaks at 1.5 keV are below. A peak's place in LAK is the energy that has the same share of the electrons above it.

| Phase | Binding energy (eV) | In LAK (eV) | Height (b/eV per atom) | Made of |
| --- | --- | --- | --- | --- |
| FrHg2 | 0.3 ± <0.1 | 0.3 | 114 | Hg p 50%, Fr p 15%, Hg d 15% |
| FrHg2 | 4.7 ± 0.2 | 4.9 | 340 | Hg s 45%, Hg d 43% |
| FrHg2 | 7.7 ± 0.3 | 8.0 | 14800 | Hg d 99% |
| FrHg2 | 9.4 ± 0.2 | 9.6 | 1840 | Fr p 83%, Hg d 16% |
| FrHg2 | 25.7 ± 0.4 | 26.1 | 1110 | Fr s 100% |

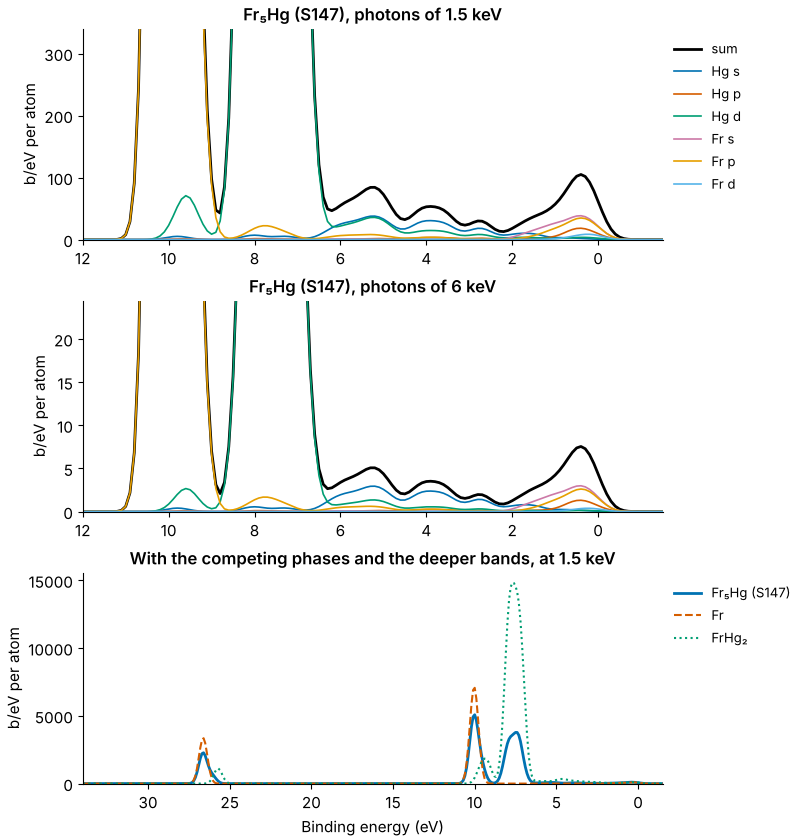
The valence photoemission of Fr5Hg (S147) in r²SCAN without spin–orbit coupling, by orbital at two photon energies, and beside its competing phases. Each crystal's energies are counted from its own valence top, or Fermi level if it has no gap, and lines are drawn 0.6 eV wide. The first two panels are scaled to the upper band, so a deeper peak may run off them.

## Wall times

Each is the whole time from the start to the converged result. Like runs can differ several times over from one machine to another.

```
VASP, r²SCAN, valence states, Fr5Hg (S147), 24 atoms, 500 eV, 7×4×1 k-points: 31.4 min on 16 virtual CPU cores (AMD EPYC)
VASP, LAK, valence states, Fr5Hg (S147), 24 atoms, 500 eV, 7×4×1 k-points: 39.2 min on 16 virtual CPU cores (AMD EPYC)
VASP, r²SCAN, valence states, Fr, 1 atoms, 500 eV, 9×9×9 k-points: 0.18 min on 16 virtual CPU cores (AMD EPYC)
VASP, LAK, valence states, Fr, 1 atoms, 500 eV, 9×9×9 k-points: 0.48 min on 16 virtual CPU cores (AMD EPYC)
VASP, r²SCAN, valence states, FrHg2, 6 atoms, 500 eV, 8×6×6 k-points: 4.7 min on 16 virtual CPU cores (AMD EPYC)
VASP, LAK, valence states, FrHg2, 6 atoms, 500 eV, 8×6×6 k-points: 4.7 min on 16 virtual CPU cores (AMD EPYC)
```
